# Local structure and the atoms' vibrations: Cs2SrRhCl7, polymorph S1

The nominal charges in Cs2SrRhCl7 are Cs +1, Sr +2, Rh +3 and Cl -1.

The phonons here are calculated in the learned interatomic potential that was used for the structure search.

Total scattering and X-ray absorption fine structure see distances between atoms, blurred by vibration. Neighbours tend to move together, so the blur is less than their separate motions would give. For two atoms joined by the unit vector d, the mean square relative displacement is σ² = d·U₁·d + d·U₂·d − 2⟨(d·u₁)(d·u₂)⟩, where U is an atom's own mean square displacement and the last term is summed over all the phonons with their phases.

Polymorph S1's values are those of ordering S1 (P2_1, 22 atoms) alone. It stands for 100% of the weight at 300 K, which is its own and that of any other orderings that weren't calculated and are assigned to it. It is periodic, so disorder among the sites isn't included.

## Polymorph S1

The phonons are the learned potential's, from a supercell of 198 atoms and a mesh of 12×10×6 wave vectors. Distances are those of its static structure, with no thermal expansion.

### Near contacts

Each row is a set of contacts that symmetry makes equal, in the first shell of its two elements. Two elements are listed if their shortest distance is within 1.25 times the larger of their nearest-neighbour distances. A shell ends at the widest gap in their distances that begins within 1.35 times the shortest. σ² is in Å². The last column is the share of the two atoms' separate motion at 300 K that their moving together removes.

| Pair | Length (Å) | In the primitive cell | σ² at 20 K | σ² at 100 K | σ² at 200 K | σ² at 300 K | σ² at 450 K | σ² at 600 K | Correlation |
| --- | --- | --- | --- | --- | --- | --- | --- | --- | --- |
| Sr–Cl | 2.862 | 2 | 0.0034 | 0.0043 | 0.0066 | 0.0092 | 0.0134 | 0.0177 | 74% |
| Sr–Cl | 2.867 | 2 | 0.0035 | 0.0044 | 0.0067 | 0.0094 | 0.0137 | 0.0180 | 75% |
| Sr–Cl | 2.957 | 2 | 0.0040 | 0.0053 | 0.0086 | 0.0122 | 0.0179 | 0.0237 | 70% |
| Sr–Cl | 2.963 | 2 | 0.0040 | 0.0053 | 0.0085 | 0.0122 | 0.0178 | 0.0236 | 71% |
| Sr–Cl | 2.981 | 2 | 0.0042 | 0.0058 | 0.0095 | 0.0136 | 0.0199 | 0.0263 | 67% |
| Sr–Cl | 2.986 | 2 | 0.0042 | 0.0058 | 0.0094 | 0.0135 | 0.0198 | 0.0261 | 69% |
| Sr–Cl | 3.231 | 2 | 0.0099 | 0.0253 | 0.0484 | 0.0720 | 0.1075 | 0.1432 | 22% |
| Sr–Cl | 3.560 | 2 | 0.0126 | 0.0373 | 0.0723 | 0.1078 | 0.1612 | 0.2148 | −14% |
| Rh–Cl | 2.319 | 2 | 0.0019 | 0.0020 | 0.0024 | 0.0030 | 0.0041 | 0.0053 | 91% |
| Rh–Cl | 2.340 | 2 | 0.0020 | 0.0021 | 0.0026 | 0.0033 | 0.0045 | 0.0058 | 90% |
| Rh–Cl | 2.341 | 2 | 0.0020 | 0.0021 | 0.0026 | 0.0033 | 0.0045 | 0.0059 | 90% |
| Rh–Cl | 2.343 | 2 | 0.0021 | 0.0021 | 0.0026 | 0.0033 | 0.0046 | 0.0059 | 90% |
| Rh–Cl | 2.343 | 2 | 0.0021 | 0.0021 | 0.0026 | 0.0033 | 0.0046 | 0.0059 | 90% |
| Rh–Cl | 2.363 | 2 | 0.0021 | 0.0022 | 0.0028 | 0.0036 | 0.0049 | 0.0064 | 89% |
| Cs–Cl | 3.282 | 2 | 0.0036 | 0.0058 | 0.0098 | 0.0141 | 0.0208 | 0.0275 | 62% |
| Cs–Cl | 3.368 | 2 | 0.0043 | 0.0067 | 0.0114 | 0.0165 | 0.0243 | 0.0323 | 60% |
| Cs–Cl | 3.399 | 2 | 0.0045 | 0.0073 | 0.0126 | 0.0183 | 0.0270 | 0.0359 | 56% |
| Cs–Cl | 3.426 | 2 | 0.0053 | 0.0094 | 0.0168 | 0.0247 | 0.0366 | 0.0486 | 62% |
| Cs–Cl | 3.433 | 2 | 0.0053 | 0.0094 | 0.0168 | 0.0245 | 0.0364 | 0.0484 | 65% |
| Cs–Cl | 3.438 | 2 | 0.0053 | 0.0095 | 0.0171 | 0.0250 | 0.0371 | 0.0493 | 58% |
| Cs–Cl | 3.445 | 2 | 0.0053 | 0.0093 | 0.0166 | 0.0243 | 0.0361 | 0.0479 | 59% |
| Cs–Cl | 3.554 | 2 | 0.0052 | 0.0098 | 0.0176 | 0.0258 | 0.0383 | 0.0509 | 41% |
| Cs–Cl | 3.557 | 2 | 0.0059 | 0.0111 | 0.0201 | 0.0296 | 0.0440 | 0.0584 | 44% |
| Cs–Cl | 3.578 | 2 | 0.0054 | 0.0105 | 0.0190 | 0.0279 | 0.0414 | 0.0550 | 40% |
| Cs–Cl | 3.584 | 2 | 0.0064 | 0.0129 | 0.0238 | 0.0350 | 0.0522 | 0.0694 | 42% |
| Cs–Cl | 3.590 | 2 | 0.0059 | 0.0117 | 0.0215 | 0.0317 | 0.0471 | 0.0626 | 37% |
| Cs–Cl | 3.612 | 2 | 0.0057 | 0.0113 | 0.0206 | 0.0303 | 0.0451 | 0.0599 | 35% |
| Cs–Cl | 3.624 | 2 | 0.0062 | 0.0127 | 0.0234 | 0.0345 | 0.0513 | 0.0682 | 35% |
| Cs–Cl | 3.634 | 2 | 0.0067 | 0.0139 | 0.0257 | 0.0380 | 0.0566 | 0.0752 | 37% |
| Cs–Cl | 3.640 | 2 | 0.0059 | 0.0123 | 0.0227 | 0.0334 | 0.0497 | 0.0661 | 34% |
| Cs–Cl | 3.654 | 2 | 0.0064 | 0.0128 | 0.0237 | 0.0349 | 0.0519 | 0.0691 | 34% |
| Cs–Cl | 3.689 | 2 | 0.0068 | 0.0156 | 0.0291 | 0.0431 | 0.0642 | 0.0854 | 26% |
| Cs–Cl | 3.726 | 2 | 0.0070 | 0.0160 | 0.0301 | 0.0445 | 0.0664 | 0.0883 | 24% |
| Cs–Cl | 3.757 | 2 | 0.0139 | 0.0425 | 0.0828 | 0.1237 | 0.1851 | 0.2466 | 24% |
| Cs–Cl | 3.871 | 2 | 0.0180 | 0.0620 | 0.1219 | 0.1822 | 0.2729 | 0.3637 | −4% |

Where a shell is narrow, a measurement sees its thermal σ² and the static variance of its lengths added together. By kind, and split at any gap of over 0.2 Å, these are:

| Pair | Contacts in the primitive cell | Mean length (Å) | Static variance (Å²) | Thermal σ² at 20 K (Å²) | At 300 K | Range of lengths (Å) | Range of σ² at 300 K |
| --- | --- | --- | --- | --- | --- | --- | --- |
| Sr–Cl from 2.86 Å | 12 | 2.936 | 0.0027 | 0.0039 | 0.0117 | 2.862 to 2.986 | 0.0092 to 0.0136 |
| Sr–Cl from 3.23 Å | 2 | 3.231 | 0.0000 | 0.0099 | 0.0720 | 3.231 to 3.231 | 0.0720 to 0.0720 |
| Sr–Cl from 3.56 Å | 2 | 3.560 | 0.0000 | 0.0126 | 0.1078 | 3.560 to 3.560 | 0.1078 to 0.1078 |
| Rh–Cl | 12 | 2.341 | 0.0002 | 0.0020 | 0.0033 | 2.319 to 2.363 | 0.0030 to 0.0036 |
| Cs–Cl | 42 | 3.565 | 0.0196 | 0.0066 | 0.0410 | 3.282 to 3.871 | 0.0141 to 0.1822 |

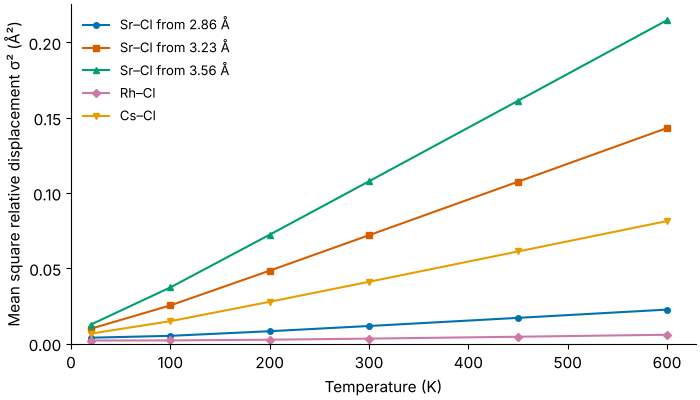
The mean σ² of each kind of near contact in S1. A stiff bond has a small value that rises slowly.

### Pair distribution

Every pair within 13.5 Å adds a Gaussian of variance σ² at its distance. With ρᵢⱼ(r) the pairs of two elements per Å and per atom, each counted from both of its atoms, ρ the atoms per Å³ and w an element's weight, G(r) = Σ wᵢ·wⱼ·ρᵢⱼ(r)/(⟨w⟩²·r) − 4πr·ρ. Here ρ = 1/29.030. For X-rays w is taken as the atomic number, and for neutrons it is the natural element's scattering length in pymatgen's table. At 300 K, in 1/Å²:

| r (Å) | X-rays | neutrons |
| --- | --- | --- |
| 1.20 | −0.52 | −0.52 |
| 1.30 | −0.56 | −0.56 |
| 1.40 | −0.61 | −0.61 |
| 1.50 | −0.65 | −0.65 |
| 1.60 | −0.69 | −0.69 |
| 1.70 | −0.74 | −0.74 |
| 1.80 | −0.78 | −0.78 |
| 1.90 | −0.82 | −0.82 |
| 2.00 | −0.87 | −0.87 |
| 2.10 | −0.91 | −0.91 |
| 2.20 | −0.78 | −0.80 |
| 2.30 | 1.41 | 1.09 |
| 2.40 | 0.73 | 0.50 |
| 2.50 | −1.00 | −1.01 |
| 2.60 | −1.10 | −1.10 |
| 2.70 | −1.00 | −0.97 |
| 2.80 | −0.60 | −0.46 |
| 2.90 | −0.23 | 0.00 |
| 3.00 | −0.34 | −0.10 |
| 3.10 | −0.48 | 0.01 |
| 3.20 | 0.11 | 1.52 |
| 3.30 | 1.06 | 3.20 |
| 3.40 | 1.38 | 2.72 |
| 3.50 | 1.18 | 1.29 |
| 3.60 | 0.94 | 0.58 |
| 3.70 | 0.67 | 0.39 |
| 3.80 | 0.25 | 0.28 |
| 3.90 | −0.28 | 0.09 |
| 4.00 | −0.65 | −0.19 |
| 4.10 | −0.56 | −0.49 |
| 4.20 | 0.00 | −0.72 |
| 4.30 | 0.47 | −0.88 |
| 4.40 | 0.36 | −1.02 |
| 4.50 | −0.08 | −1.06 |
| 4.60 | −0.19 | −0.61 |
| 4.70 | 0.06 | −0.15 |
| 4.80 | 0.17 | −0.69 |
| 4.90 | 0.23 | −0.89 |
| 5.00 | 0.06 | −0.86 |
| 5.10 | −0.24 | −0.77 |
| 5.20 | −0.48 | −0.62 |
| 5.30 | −0.66 | −0.52 |
| 5.40 | −0.81 | −0.51 |
| 5.50 | −0.72 | −0.41 |
| 5.60 | −0.34 | −0.12 |
| 5.70 | 0.10 | 0.27 |
| 5.80 | 0.54 | 0.72 |
| 5.90 | 0.92 | 1.19 |
| 6.00 | 1.02 | 1.55 |
| 6.10 | 0.71 | 1.65 |
| 6.20 | 0.19 | 1.41 |
| 6.30 | −0.27 | 0.90 |
| 6.40 | −0.48 | 0.28 |
| 6.50 | −0.47 | −0.19 |
| 6.60 | −0.40 | −0.48 |
| 6.70 | −0.49 | −0.74 |
| 6.80 | −0.76 | −1.03 |
| 6.90 | −0.88 | −1.16 |
| 7.00 | −0.66 | −0.96 |
| 7.10 | −0.31 | −0.55 |
| 7.20 | −0.14 | −0.20 |
| 7.30 | −0.21 | 0.05 |
| 7.40 | −0.25 | 0.28 |
| 7.50 | −0.10 | 0.54 |
| 7.60 | 0.23 | 0.81 |
| 7.70 | 0.68 | 1.08 |
| 7.80 | 1.21 | 1.29 |
| 7.90 | 1.62 | 1.24 |
| 8.00 | 1.66 | 0.81 |

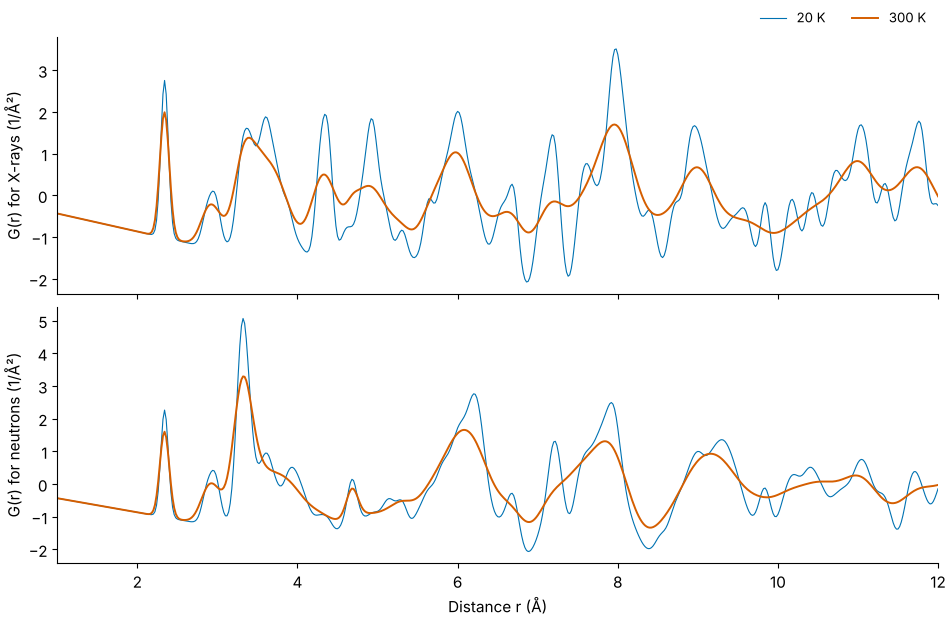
The reduced pair distribution function of S1 at 20 and 300 K, weighted for X-rays and for neutrons. The peaks' widths come from harmonic vibration alone, with no instrument's blur.

### Kinetic energies and isotopes

An atom's kinetic energy K is half of its share of every mode's energy, and its mean force constant is its mass times its mean square angular frequency. K exceeds the classical 3kT/2 by an amount that, when hot, goes as the force constant over the mass, so among one element's sites the stiffest draws the heavy isotopes most. Modes too soft to count elsewhere are given their classical energy here. For a nominal isotope one unit heavier than the element's mean mass m, whether or not it has one, ln β = (K/kT − 3/2)/(m + 1), to first order in the mass. For the first site below at 300 K that is (41.935/25.852 − 1.5)/(35.45 + 1) = 3.35×10⁻³. Between two phases at equilibrium the difference of their 1000 ln β is the vibrational part of the fractionation, per thousand. In the heaviest elements the nucleus's size matters more.

| Element | Atoms | Nearest neighbour (Å) | K at 20 K (meV) | K at 300 K | K at 600 K | Force constant (N/m) | 1000 ln β at 300 K | At 600 K |
| --- | --- | --- | --- | --- | --- | --- | --- | --- |
| Cl | 2 | 2.319 | 17.520 | 41.935 | 79.169 | 91 | 3.35 | 0.86 |
| Cl | 2 | 2.341 | 18.018 | 41.988 | 79.192 | 93 | 3.41 | 0.87 |
| Cl | 2 | 2.363 | 15.637 | 41.458 | 78.923 | 77 | 2.84 | 0.73 |
| Cl | 2 | 2.340 | 17.817 | 41.944 | 79.170 | 91 | 3.36 | 0.86 |
| Cl | 2 | 2.343 | 17.697 | 41.897 | 79.146 | 90 | 3.31 | 0.84 |
| Cl | 2 | 2.343 | 17.501 | 41.852 | 79.123 | 89 | 3.26 | 0.83 |
| Cl | 2 | 2.862 | 10.588 | 40.105 | 78.227 | 38 | 1.41 | 0.36 |
| Sr | 2 | 2.862 | 10.298 | 39.867 | 78.105 | 76 | 0.48 | 0.12 |
| Rh | 2 | 2.319 | 19.723 | 43.090 | 79.774 | 365 | 1.61 | 0.41 |
| Cs | 2 | 3.368 | 5.875 | 39.089 | 77.712 | 33 | 0.09 | 0.02 |
| Cs | 2 | 3.282 | 5.701 | 39.086 | 77.711 | 33 | 0.09 | 0.02 |

## Limits

As a test, six supercells were drawn from the harmonic phonons' own distribution of displacements, with zero-point motion. This is the rms force that the harmonic constants miss in them, as a share of the whole, at the first of 100, 300 and 600 K where it passes 40%. A large share need not shift an element's mean frequency much.

| T (K) | All atoms of S1 | Cl | Sr | Rh | Cs |
| --- | --- | --- | --- | --- | --- |
| 300 | 37% | 37% | 54% | 19% | 57% |
| 600 | 71% | 70% | 79% | 25% | 90% |

The motion is harmonic, so the peaks are symmetric. These values have no error bar of their own. With the force constants interpolated between the supercell's own wave vectors, S1 has imaginary modes down to 0.04i THz, which are left out of any sum that meets them. They may be artefacts of that interpolation. In S1 71% of the rms force at 600 K isn't harmonic, so its values at that temperature and above are rough. For Cs in S1 57% of the rms force isn't harmonic at 300 K, so that element's motion is rough from there. No separate long-range electric term is added to the phonons, so the splitting of longitudinal from transverse optical modes is missing at Γ and rough near it. Neutrons are strongly absorbed by natural Rh, and that absorption is left out.
